# Powder patterns and thermal motion: V3Sn5ClO12, polymorph F1

DFT here is VASP in r²SCAN+rVV10.

The nominal charges in V3Sn5ClO12 are V +5, Sn +2, Cl -1 and O -2.

The phonons here are calculated in the learned interatomic potential that was used for the structure search.

A powder pattern is how a laboratory would recognise the phase. The lines' places follow from the cell by Bragg's law, λ = 2d sin θ, and their strengths from the structure factor F = Σ f·exp(−2π² g·U·g)·exp(2πi g·r), summed over the atoms. Here g is the reciprocal vector of length 1/d, r an atom's place, U its tensor of mean square displacements, and f its scattering strength. For X-rays f starts at the atomic number and falls with sin θ/λ, and for neutrons it's a fixed length, which doesn't grow with the atomic number. Both come from standard tables for neutral, natural atoms. The wavelength is set to λ = 1.5406 Å (copper Kα₁) throughout.

Polymorph F1 is an ensemble of orderings. Patterns were simulated for ordering F1-1 (Cm, 63 atoms) and ordering F1-21 (P1, 63 atoms), which stand for 93% and 7% of its weight at 300 K, each for itself and for any uncalculated orderings that are assigned to it. The drawn pattern is their sum with those weights. Each is a periodic ordering, so disorder within a crystal isn't included.

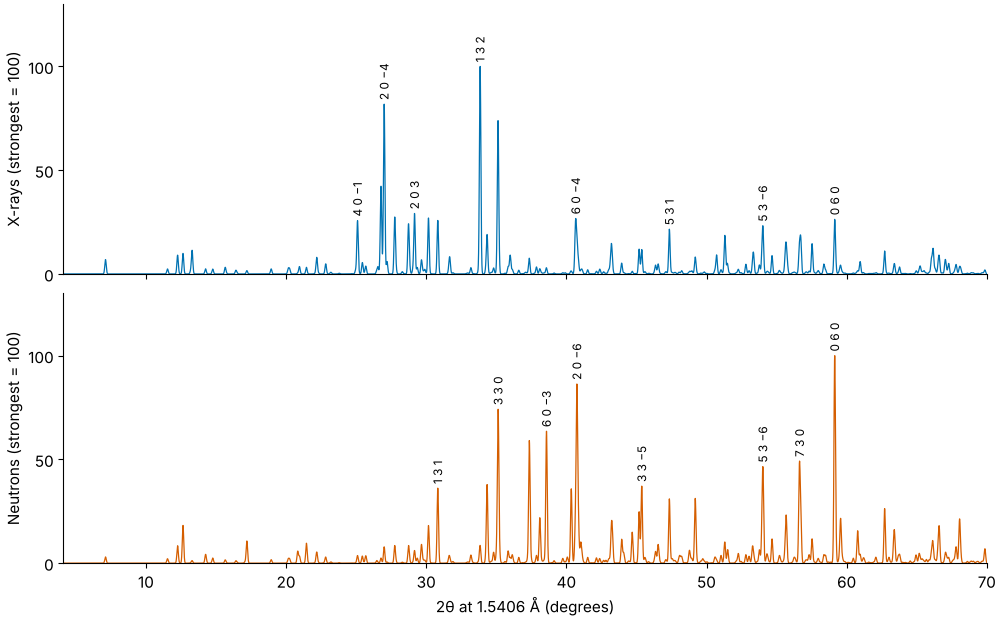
The calculated powder pattern of ordering F1-1 and ordering F1-21, added by their weights as separate crystallites, for X-rays (top) and neutrons (bottom). Lines are given a full width of 0.12°, and some strong peaks are labelled, in the conventional cell of ordering F1-1, by the reflection that adds the most at their top.

## Ordering F1-1

DFT's static cell, in Cm, has a = 14.231, b = 9.327 and c = 13.243 Å, with α = 90.0°, β = 110.9° and γ = 90.0°. The thermal strain comes from the learned potential's phonons in twelve strained cells. To first order it is the elastic compliance times Σ E·γ/V, where E is a mode's energy with its zero-point part, γ its Grüneisen tensor and V the volume. At 300 K that gives 0.10%, 0.41% and 0.36% along a, b and c. Those twelve cells were strained by ±0.6%, which proved too much for a linear response, so this split among the axes is unreliable. The cell then has a = 14.245, b = 9.365 and c = 13.290 Å, with α = 90.0°, β = 110.9° and γ = 90.0°, which is 0.9% larger in volume. The fractional coordinates are left as DFT's.

### Thermal motion

An atom of mass m has U = Σ E·e·e*/(m·ω²), averaged over the mesh's wave vectors and summed over the branches, where E is a mode's energy with its zero-point part and e the atom's part of its eigenvector. These come from the learned potential's harmonic phonons, on a mesh of 8×8×4. A finite mesh misses a little of the longest waves' motion. At 300 K the distinct sites have the following, in Å², with B = 8π²U for the mean.

| Element and Wyckoff letter | x | y | z | Least U | Middle | Greatest | Mean U | B |
| --- | --- | --- | --- | --- | --- | --- | --- | --- |
| O b | 0.9876 | 0.3358 | 0.7751 | 0.0043 | 0.0047 | 0.0079 | 0.0057 | 0.45 |
| O b | 0.8727 | 0.3316 | 0.2067 | 0.0048 | 0.0051 | 0.0068 | 0.0056 | 0.44 |
| O b | 0.7492 | 0.3382 | 0.3426 | 0.0049 | 0.0050 | 0.0088 | 0.0062 | 0.49 |
| O b | 0.8577 | 0.3421 | 0.5780 | 0.0052 | 0.0057 | 0.0077 | 0.0062 | 0.49 |
| O a | 0.7830 | 0.5000 | 0.0339 | 0.0049 | 0.0049 | 0.0061 | 0.0053 | 0.42 |
| O a | 0.0948 | 0.4999 | 0.9747 | 0.0040 | 0.0046 | 0.0083 | 0.0056 | 0.44 |
| O b | 0.9599 | 0.3342 | 0.0690 | 0.0043 | 0.0051 | 0.0092 | 0.0062 | 0.49 |
| O a | 0.0495 | 0.5001 | 0.2632 | 0.0041 | 0.0047 | 0.0082 | 0.0057 | 0.45 |
| O b | 0.8949 | 0.1614 | 0.8823 | 0.0045 | 0.0050 | 0.0095 | 0.0063 | 0.50 |
| O b | 0.1606 | 0.6752 | 0.4629 | 0.0040 | 0.0047 | 0.0090 | 0.0059 | 0.47 |
| O b | 0.2705 | 0.6679 | 0.6718 | 0.0050 | 0.0056 | 0.0064 | 0.0057 | 0.45 |
| O a | 0.6795 | 0.5000 | 0.1707 | 0.0043 | 0.0045 | 0.0085 | 0.0058 | 0.46 |
| O a | 0.4857 | 0.5001 | 0.7784 | 0.0044 | 0.0048 | 0.0090 | 0.0061 | 0.48 |
| O a | 0.3675 | 0.5000 | 0.1978 | 0.0047 | 0.0053 | 0.0054 | 0.0051 | 0.41 |
| O a | 0.2492 | 0.4999 | 0.3509 | 0.0049 | 0.0051 | 0.0086 | 0.0062 | 0.49 |
| O a | 0.3615 | 0.4999 | 0.5687 | 0.0052 | 0.0056 | 0.0066 | 0.0058 | 0.46 |
| O b | 0.2798 | 0.6665 | 0.0305 | 0.0048 | 0.0051 | 0.0061 | 0.0053 | 0.42 |
| O b | 0.0886 | 0.1581 | 0.9707 | 0.0040 | 0.0046 | 0.0083 | 0.0056 | 0.44 |
| O a | 0.4637 | 0.4998 | 0.0609 | 0.0045 | 0.0065 | 0.0081 | 0.0064 | 0.50 |
| O b | 0.0535 | 0.1569 | 0.2569 | 0.0041 | 0.0048 | 0.0086 | 0.0058 | 0.46 |
| O b | 0.1787 | 0.6587 | 0.1618 | 0.0042 | 0.0046 | 0.0102 | 0.0063 | 0.50 |
| O a | 0.8920 | 0.5001 | 0.8634 | 0.0048 | 0.0050 | 0.0081 | 0.0060 | 0.47 |
| O a | 0.6666 | 0.5001 | 0.4532 | 0.0042 | 0.0061 | 0.0090 | 0.0064 | 0.51 |
| O a | 0.7567 | 0.5000 | 0.6668 | 0.0048 | 0.0055 | 0.0065 | 0.0056 | 0.44 |
| Cl a | 0.0634 | 0.5000 | 0.6153 | 0.0060 | 0.0099 | 0.0165 | 0.0108 | 0.85 |
| Cl b | 0.0641 | 0.1667 | 0.6084 | 0.0053 | 0.0101 | 0.0179 | 0.0111 | 0.88 |
| V a | 0.6536 | 0.5000 | 0.3132 | 0.0034 | 0.0038 | 0.0045 | 0.0039 | 0.31 |
| V a | 0.9270 | 0.4996 | 0.1398 | 0.0037 | 0.0042 | 0.0050 | 0.0043 | 0.34 |
| V a | 0.9033 | 0.5000 | 0.6967 | 0.0034 | 0.0043 | 0.0081 | 0.0053 | 0.41 |
| V a | 0.2254 | 0.5000 | 0.0940 | 0.0032 | 0.0039 | 0.0042 | 0.0038 | 0.30 |
| V b | 0.7201 | 0.6628 | 0.5609 | 0.0036 | 0.0041 | 0.0059 | 0.0046 | 0.36 |
| V b | 0.9262 | 0.1651 | 0.1367 | 0.0037 | 0.0041 | 0.0049 | 0.0042 | 0.33 |
| V a | 0.4870 | 0.5001 | 0.9384 | 0.0033 | 0.0038 | 0.0043 | 0.0038 | 0.30 |
| Sn b | 0.7220 | 0.3329 | 0.0983 | 0.0030 | 0.0036 | 0.0046 | 0.0037 | 0.29 |
| Sn b | 0.2389 | 0.6648 | 0.8405 | 0.0055 | 0.0073 | 0.0127 | 0.0085 | 0.67 |
| Sn a | 0.2095 | 0.5000 | 0.5614 | 0.0034 | 0.0038 | 0.0050 | 0.0041 | 0.32 |
| Sn b | 0.9940 | 0.3305 | 0.9327 | 0.0031 | 0.0035 | 0.0045 | 0.0037 | 0.29 |
| Sn b | 0.9035 | 0.3350 | 0.3820 | 0.0052 | 0.0079 | 0.0084 | 0.0072 | 0.57 |
| Sn b | 0.1509 | 0.6708 | 0.3030 | 0.0031 | 0.0034 | 0.0046 | 0.0037 | 0.29 |
| Sn a | 0.4039 | 0.4998 | 0.3782 | 0.0057 | 0.0078 | 0.0090 | 0.0075 | 0.59 |
| Sn b | 0.9216 | 0.1684 | 0.6796 | 0.0031 | 0.0041 | 0.0073 | 0.0049 | 0.38 |
| Sn a | 0.7307 | 0.5001 | 0.8304 | 0.0067 | 0.0077 | 0.0126 | 0.0090 | 0.71 |

| T (K) | Mean U of O | Mean U of Cl | Mean U of V | Mean U of Sn |
| --- | --- | --- | --- | --- |
| 0 | 0.0028 | 0.0031 | 0.0014 | 0.0012 |
| 100 | 0.0033 | 0.0046 | 0.0020 | 0.0021 |
| 200 | 0.0045 | 0.0077 | 0.0031 | 0.0038 |
| 300 | 0.0059 | 0.0110 | 0.0043 | 0.0056 |
| 400 | 0.0074 | 0.0145 | 0.0056 | 0.0074 |
| 600 | 0.0106 | 0.0215 | 0.0082 | 0.0110 |
| 900 | 0.0156 | 0.0321 | 0.0122 | 0.0165 |

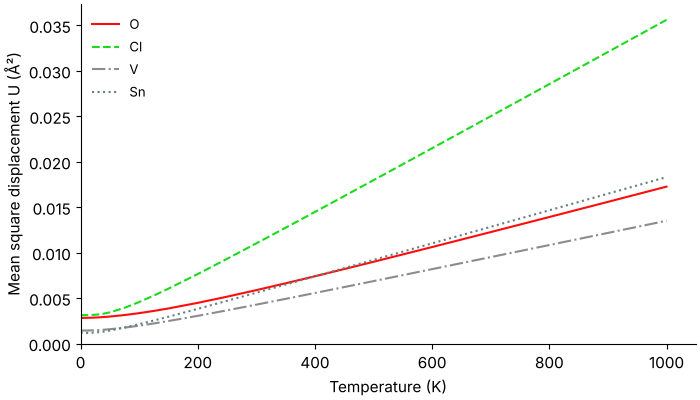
The harmonic mean square displacement along one direction in ordering F1-1, averaged over directions and over each element's atoms. What remains at 0 K is zero-point motion.

### The strongest X-ray line, worked through

For 1 3 2, d = 2.6461 Å, so 2θ = 33.85° and sin θ/λ = 0.1890 per Å. Each element's sum is over its atoms in the calculated cell of 63, and holds their phases and thermal factors.

| Element | f (electrons) | Sum, real part | Imaginary part |
| --- | --- | --- | --- |
| O | 5.81 | −3.463 | 9.949 |
| Cl | 12.33 | 0.618 | −2.830 |
| V | 17.36 | 2.098 | −7.669 |
| Sn | 40.96 | 4.842 | −11.382 |

Adding f times each sum gives |F| = 617.7 electrons. The line's strength is |F|² times the number of equivalent reflections, 4, times the Lorentz and polarisation factor (1 + cos²2θ)/(sin²θ·cos θ) = 20.8. Neutrons have the same form without the factor 1 + cos²2θ.

### Lines

From 2θ = 3.1° to 70°, 210 distinct reflections reach 1% of the strongest for X-rays or for neutrons. These are the 150 strongest. Reflections that overlap are listed apart.

| h k l | d (Å) | 2θ (°) | Equivalents | X-ray F (electrons) | X-ray strength (strongest = 100) | Neutron F (fm) | Neutron strength (strongest = 100) |
| --- | --- | --- | --- | --- | --- | --- | --- |
| 0 0 1 | 12.4172 | 7.11 | 2 | 45.4 | 6.7 | 7.6 | 3.2 |
| 1 1 0 | 7.6602 | 11.54 | 4 | 31.2 | 2.4 | 7.6 | 2.4 |
| 1 1 −1 | 7.2146 | 12.26 | 4 | 65.8 | 9.4 | 16.4 | 10.2 |
| 2 0 −1 | 6.9945 | 12.65 | 2 | 100.3 | 10.2 | 35.2 | 22.1 |
| 2 0 0 | 6.6545 | 13.29 | 2 | 115.2 | 12.2 | 9.8 | 1.5 |
| 0 0 2 | 6.2086 | 14.25 | 2 | 57.5 | 2.6 | 18.5 | 4.8 |
| 1 1 1 | 5.9930 | 14.77 | 4 | 40.0 | 2.4 | 10.6 | 2.9 |
| 2 0 −2 | 5.6551 | 15.66 | 2 | 71.8 | 3.4 | 13.0 | 2.0 |
| 2 0 1 | 5.1505 | 17.20 | 2 | 56.7 | 1.7 | 37.4 | 13.6 |
| 0 2 0 | 4.6827 | 18.94 | 2 | 74.0 | 2.4 | 15.6 | 2.0 |
| 1 1 2 | 4.4016 | 20.16 | 4 | 56.7 | 2.5 | 12.7 | 2.3 |
| 0 2 1 | 4.3814 | 20.25 | 4 | 53.0 | 2.2 | 12.1 | 2.1 |
| 2 0 −3 | 4.2613 | 20.83 | 2 | 31.5 | 0.4 | 32.6 | 7.1 |
| 3 1 −1 | 4.2356 | 20.96 | 4 | 71.3 | 3.7 | 16.2 | 3.5 |
| 0 0 3 | 4.1391 | 21.45 | 2 | 100.0 | 3.4 | 43.8 | 12.1 |
| 3 1 −2 | 4.0079 | 22.16 | 4 | 55.8 | 2.0 | 11.8 | 1.6 |
| 1 1 −3 | 4.0011 | 22.20 | 4 | 98.4 | 6.2 | 20.2 | 4.8 |
| 2 2 −1 | 3.8918 | 22.83 | 4 | 87.9 | 4.7 | 16.2 | 2.9 |
| 4 0 −1 | 3.5453 | 25.10 | 2 | 334.7 | 27.8 | 31.6 | 4.6 |
| 4 0 −2 | 3.4972 | 25.45 | 2 | 132.2 | 4.2 | 20.7 | 2.0 |
| 2 2 1 | 3.4651 | 25.69 | 4 | 92.3 | 4.0 | 22.4 | 4.5 |
| 4 0 0 | 3.3272 | 26.77 | 2 | 459.9 | 45.8 | 27.5 | 3.1 |
| 2 0 −4 | 3.2997 | 27.00 | 2 | 645.4 | 88.6 | 49.7 | 10.0 |
| 4 0 −3 | 3.2119 | 27.75 | 2 | 380.2 | 29.0 | 52.5 | 10.6 |
| 0 0 4 | 3.1043 | 28.73 | 2 | 363.3 | 24.6 | 50.7 | 9.2 |
| 2 0 3 | 3.0594 | 29.17 | 2 | 416.8 | 31.4 | 46.9 | 7.7 |
| 1 3 0 | 3.0395 | 29.36 | 4 | 96.2 | 3.3 | 20.9 | 3.0 |
| 1 3 −1 | 3.0095 | 29.66 | 4 | 139.0 | 6.7 | 39.3 | 10.5 |
| 4 0 1 | 2.9608 | 30.16 | 2 | 406.5 | 27.8 | 79.1 | 20.6 |
| 1 3 1 | 2.8983 | 30.83 | 4 | 286.0 | 26.2 | 82.8 | 43.2 |
| 4 0 −4 | 2.8275 | 31.62 | 2 | 107.3 | 1.7 | 26.1 | 2.0 |
| 1 3 −2 | 2.8223 | 31.68 | 4 | 157.0 | 7.5 | 20.0 | 2.4 |
| 2 2 −4 | 2.6976 | 33.18 | 4 | 70.0 | 1.3 | 22.0 | 2.7 |
| 5 1 −1 | 2.6975 | 33.19 | 4 | 82.9 | 1.9 | 19.5 | 2.1 |
| 4 2 −3 | 2.6492 | 33.81 | 4 | 75.6 | 1.5 | 19.3 | 2.0 |
| 1 3 2 | 2.6461 | 33.85 | 4 | 617.7 | 100.0 | 40.3 | 8.6 |
| 5 1 −3 | 2.6155 | 34.26 | 4 | 85.2 | 1.9 | 19.9 | 2.1 |
| 3 3 −1 | 2.6090 | 34.35 | 4 | 273.0 | 18.9 | 93.5 | 45.0 |
| 4 0 2 | 2.5753 | 34.81 | 2 | 157.5 | 3.1 | 51.1 | 6.6 |
| 3 3 0 | 2.5534 | 35.12 | 4 | 25.2 | 0.2 | 103.7 | 53.2 |
| 3 3 −2 | 2.5530 | 35.12 | 4 | 560.0 | 75.8 | 13.0 | 0.8 |
| 1 3 −3 | 2.5511 | 35.15 | 4 | 19.0 | 0.1 | 94.2 | 43.9 |
| 3 1 3 | 2.5047 | 35.82 | 4 | 76.0 | 1.3 | 21.6 | 2.2 |
| 4 2 1 | 2.5028 | 35.85 | 4 | 84.4 | 1.6 | 28.1 | 3.8 |
| 2 0 4 | 2.4933 | 35.99 | 2 | 289.7 | 9.6 | 37.7 | 3.4 |
| 0 0 5 | 2.4834 | 36.14 | 2 | 142.1 | 2.3 | 46.0 | 5.0 |
| 4 0 −5 | 2.4530 | 36.60 | 2 | 132.5 | 1.9 | 39.2 | 3.5 |
| 3 3 1 | 2.4056 | 37.35 | 4 | 194.3 | 8.0 | 92.0 | 37.4 |
| 3 3 −3 | 2.4049 | 37.36 | 4 | 30.4 | 0.2 | 92.1 | 37.5 |
| 6 0 −2 | 2.3741 | 37.87 | 2 | 188.2 | 3.6 | 46.7 | 4.7 |
| 1 3 3 | 2.3599 | 38.10 | 4 | 111.1 | 2.5 | 77.9 | 25.9 |
| 6 0 −1 | 2.3322 | 38.57 | 2 | 161.7 | 2.6 | 69.5 | 10.1 |
| 6 0 −3 | 2.3315 | 38.58 | 2 | 77.0 | 0.6 | 180.3 | 67.7 |
| 1 3 −4 | 2.2661 | 39.74 | 4 | 59.3 | 0.6 | 27.0 | 2.9 |
| 4 0 3 | 2.2335 | 40.35 | 2 | 81.7 | 0.6 | 151.3 | 44.0 |
| 2 4 −1 | 2.2205 | 40.60 | 4 | 68.3 | 0.8 | 24.6 | 2.3 |
| 6 0 0 | 2.2182 | 40.64 | 2 | 323.3 | 9.2 | 77.6 | 11.4 |
| 6 0 −4 | 2.2169 | 40.67 | 2 | 436.1 | 16.6 | 77.4 | 11.4 |
| 2 0 −6 | 2.2124 | 40.75 | 2 | 378.1 | 12.4 | 230.1 | 100.0 |
| 3 3 2 | 2.2075 | 40.85 | 4 | 162.0 | 4.5 | 71.8 | 19.4 |
| 3 3 −4 | 2.2067 | 40.86 | 4 | 120.1 | 2.5 | 41.9 | 6.6 |
| 5 1 −5 | 2.1990 | 41.01 | 4 | 55.8 | 0.5 | 30.9 | 3.6 |
| 0 2 5 | 2.1939 | 41.11 | 4 | 111.8 | 2.1 | 34.4 | 4.4 |
| 4 2 −5 | 2.1732 | 41.52 | 4 | 114.5 | 2.2 | 31.2 | 3.5 |
| 2 0 5 | 2.0949 | 43.15 | 2 | 218.6 | 3.7 | 29.5 | 1.5 |
| 5 3 −1 | 2.0916 | 43.22 | 4 | 299.3 | 13.7 | 76.9 | 20.1 |
| 1 3 4 | 2.0884 | 43.29 | 4 | 92.5 | 1.3 | 52.1 | 9.2 |
| 6 0 −5 | 2.0586 | 43.95 | 2 | 266.7 | 5.2 | 92.3 | 14.1 |
| 5 3 −3 | 2.0527 | 44.08 | 4 | 25.2 | 0.1 | 38.3 | 4.8 |
| 5 3 0 | 2.0258 | 44.70 | 4 | 97.8 | 1.4 | 76.8 | 18.9 |
| 1 3 −5 | 2.0049 | 45.19 | 4 | 299.0 | 12.3 | 97.9 | 30.2 |
| 3 3 3 | 1.9977 | 45.36 | 4 | 57.6 | 0.5 | 25.7 | 2.1 |
| 3 3 −5 | 1.9969 | 45.38 | 4 | 288.8 | 11.4 | 117.3 | 43.0 |
| 5 3 −4 | 1.9568 | 46.36 | 4 | 183.3 | 4.4 | 46.3 | 6.5 |
| 4 0 4 | 1.9495 | 46.55 | 2 | 279.0 | 5.0 | 85.6 | 11.0 |
| 5 3 1 | 1.9183 | 47.35 | 4 | 432.2 | 23.2 | 116.0 | 39.1 |
| 2 0 −7 | 1.8899 | 48.11 | 2 | 51.8 | 0.2 | 48.1 | 3.3 |
| 6 0 −6 | 1.8850 | 48.24 | 2 | 114.0 | 0.8 | 37.8 | 2.0 |
| 4 0 −7 | 1.8655 | 48.78 | 2 | 116.7 | 0.8 | 69.8 | 6.7 |
| 1 3 5 | 1.8507 | 49.19 | 4 | 268.8 | 8.2 | 116.0 | 36.7 |
| 1 5 −1 | 1.8480 | 49.27 | 4 | 80.8 | 0.7 | 28.7 | 2.2 |
| 5 3 −5 | 1.8320 | 49.73 | 4 | 51.1 | 0.3 | 31.0 | 2.6 |
| 3 3 −6 | 1.7984 | 50.72 | 4 | 292.7 | 9.1 | 17.6 | 0.8 |
| 5 3 2 | 1.7881 | 51.04 | 4 | 130.8 | 1.8 | 42.8 | 4.7 |
| 1 3 −6 | 1.7794 | 51.30 | 4 | 382.8 | 15.2 | 69.1 | 12.1 |
| 8 0 −3 | 1.7785 | 51.33 | 2 | 329.3 | 5.6 | 25.2 | 0.8 |
| 0 0 7 | 1.7739 | 51.47 | 2 | 260.0 | 3.5 | 25.5 | 0.8 |
| 8 0 −2 | 1.7726 | 51.51 | 2 | 153.2 | 1.2 | 73.8 | 6.9 |
| 8 0 −4 | 1.7486 | 52.27 | 2 | 200.1 | 2.0 | 65.4 | 5.3 |
| 8 0 −1 | 1.7321 | 52.81 | 2 | 311.1 | 4.7 | 61.1 | 4.5 |
| 1 5 −3 | 1.7250 | 53.04 | 4 | 108.2 | 1.1 | 31.9 | 2.4 |
| 4 0 5 | 1.7182 | 53.27 | 2 | 205.3 | 2.0 | 80.0 | 7.6 |
| 6 0 3 | 1.7168 | 53.32 | 2 | 337.4 | 5.4 | 50.6 | 3.1 |
| 6 0 −7 | 1.7153 | 53.37 | 2 | 371.3 | 6.5 | 39.8 | 1.9 |
| 7 3 −2 | 1.7033 | 53.78 | 4 | 192.2 | 3.4 | 50.8 | 6.1 |
| 7 3 −3 | 1.6978 | 53.96 | 4 | 320.4 | 9.5 | 88.6 | 18.4 |
| 5 3 −6 | 1.6958 | 54.03 | 4 | 469.7 | 20.3 | 146.3 | 50.0 |
| 8 0 −5 | 1.6881 | 54.30 | 2 | 20.7 | 0.0 | 47.5 | 2.6 |
| 7 3 −1 | 1.6774 | 54.68 | 4 | 320.1 | 9.2 | 78.1 | 14.0 |
| 5 3 3 | 1.6512 | 55.62 | 4 | 276.2 | 6.6 | 54.7 | 6.7 |
| 4 0 −8 | 1.6499 | 55.66 | 2 | 290.3 | 3.6 | 38.6 | 1.7 |
| 1 3 6 | 1.6493 | 55.69 | 4 | 321.9 | 8.9 | 103.3 | 23.8 |
| 2 0 −8 | 1.6470 | 55.77 | 2 | 302.4 | 3.9 | 16.2 | 0.3 |
| 7 3 0 | 1.6240 | 56.63 | 4 | 388.0 | 12.4 | 158.4 | 54.4 |
| 3 3 5 | 1.6217 | 56.72 | 4 | 402.8 | 13.4 | 102.5 | 22.7 |
| 3 3 −7 | 1.6210 | 56.74 | 4 | 231.6 | 4.4 | 54.4 | 6.4 |
| 8 0 −6 | 1.6059 | 57.33 | 2 | 165.8 | 1.1 | 58.2 | 3.6 |
| 7 3 −5 | 1.6007 | 57.53 | 4 | 441.4 | 15.5 | 82.4 | 14.4 |
| 1 3 −7 | 1.5895 | 57.98 | 4 | 131.0 | 1.3 | 33.7 | 2.4 |
| 2 0 7 | 1.5796 | 58.37 | 2 | 351.9 | 4.8 | 67.0 | 4.6 |
| 8 0 1 | 1.5766 | 58.50 | 2 | 229.2 | 2.0 | 66.0 | 4.5 |
| 0 6 0 | 1.5609 | 59.14 | 2 | 757.5 | 21.5 | 309.4 | 97.0 |
| 5 3 −7 | 1.5609 | 59.14 | 4 | 112.8 | 1.0 | 48.0 | 4.7 |
| 6 0 4 | 1.5607 | 59.15 | 2 | 206.2 | 1.6 | 93.8 | 8.9 |
| 6 0 −8 | 1.5593 | 59.21 | 2 | 337.1 | 4.2 | 122.2 | 15.1 |
| 7 3 1 | 1.5508 | 59.57 | 4 | 222.9 | 3.7 | 112.4 | 25.3 |
| 4 0 6 | 1.5297 | 60.47 | 2 | 119.1 | 0.5 | 55.6 | 3.0 |
| 2 6 −1 | 1.5235 | 60.74 | 4 | 63.5 | 0.3 | 34.5 | 2.3 |
| 7 3 −6 | 1.5225 | 60.79 | 4 | 135.9 | 1.3 | 95.3 | 17.7 |
| 5 3 4 | 1.5184 | 60.97 | 4 | 283.1 | 5.6 | 40.8 | 3.2 |
| 2 6 1 | 1.4939 | 62.08 | 4 | 46.3 | 0.1 | 36.3 | 2.5 |
| 1 3 7 | 1.4804 | 62.71 | 4 | 304.3 | 6.1 | 112.8 | 23.6 |
| 8 0 2 | 1.4804 | 62.71 | 2 | 405.7 | 5.4 | 96.1 | 8.6 |
| 4 0 −9 | 1.4738 | 63.02 | 2 | 71.1 | 0.2 | 54.5 | 2.7 |
| 3 3 6 | 1.4672 | 63.34 | 4 | 92.6 | 0.6 | 46.6 | 4.0 |
| 3 3 −8 | 1.4666 | 63.36 | 4 | 119.6 | 0.9 | 46.5 | 4.0 |
| 7 3 2 | 1.4657 | 63.41 | 4 | 263.9 | 4.5 | 87.6 | 14.0 |
| 0 6 3 | 1.4605 | 63.66 | 4 | 68.8 | 0.3 | 40.9 | 3.0 |
| 2 0 −9 | 1.4582 | 63.77 | 2 | 322.3 | 3.3 | 60.6 | 3.3 |
| 7 3 −7 | 1.4351 | 64.92 | 4 | 68.3 | 0.3 | 38.3 | 2.6 |
| 5 3 −8 | 1.4342 | 64.97 | 4 | 154.0 | 1.4 | 41.2 | 3.0 |
| 1 3 −8 | 1.4304 | 65.17 | 4 | 149.7 | 1.4 | 54.6 | 5.2 |
| 4 6 −1 | 1.4288 | 65.25 | 4 | 239.6 | 3.5 | 31.0 | 1.7 |
| 8 0 −8 | 1.4138 | 66.03 | 2 | 205.0 | 1.2 | 61.2 | 3.2 |
| 4 6 0 | 1.4133 | 66.05 | 4 | 324.2 | 6.2 | 28.3 | 1.4 |
| 9 3 −3 | 1.4119 | 66.13 | 4 | 51.0 | 0.2 | 73.8 | 9.4 |
| 2 6 −4 | 1.4111 | 66.17 | 4 | 456.5 | 12.2 | 47.8 | 3.9 |
| 2 0 8 | 1.4049 | 66.50 | 2 | 145.2 | 0.6 | 68.7 | 4.0 |
| 4 6 −3 | 1.4041 | 66.54 | 4 | 266.0 | 4.1 | 48.1 | 3.9 |
| 9 3 −2 | 1.4030 | 66.60 | 4 | 310.4 | 5.6 | 106.8 | 19.5 |
| 5 3 5 | 1.3952 | 67.02 | 4 | 270.0 | 4.2 | 33.8 | 1.9 |
| 0 6 4 | 1.3945 | 67.06 | 4 | 255.2 | 3.7 | 47.9 | 3.9 |
| 2 6 3 | 1.3904 | 67.28 | 4 | 301.6 | 5.1 | 43.3 | 3.2 |
| 4 6 1 | 1.3809 | 67.81 | 4 | 283.3 | 4.5 | 74.6 | 9.3 |
| 9 3 −1 | 1.3769 | 68.03 | 4 | 86.3 | 0.4 | 61.5 | 6.3 |
| 9 3 −5 | 1.3765 | 68.06 | 4 | 220.2 | 2.7 | 91.7 | 13.9 |
| 10 0 −1 | 1.3763 | 68.07 | 2 | 52.9 | 0.1 | 60.2 | 3.0 |
| 7 3 3 | 1.3761 | 68.08 | 4 | 16.3 | 0.0 | 47.3 | 3.7 |
| 4 0 7 | 1.3750 | 68.14 | 2 | 276.5 | 2.1 | 56.7 | 2.7 |
| 7 3 −8 | 1.3452 | 69.87 | 4 | 180.8 | 1.7 | 71.5 | 8.2 |

## Ordering F1-21

DFT's static cell, in P1, has a = 8.522, b = 8.522 and c = 13.172 Å, with α = 73.1°, β = 73.1° and γ = 66.4°. The thermal strain comes from the learned potential's phonons in twelve strained cells. To first order it is the elastic compliance times Σ E·γ/V, where E is a mode's energy with its zero-point part, γ its Grüneisen tensor and V the volume. At 300 K that gives 0.21%, 0.37% and 0.21% along a, b and c. The cell then has a = 8.540, b = 8.554 and c = 13.199 Å, with α = 73.1°, β = 73.1° and γ = 66.4°, which is 0.9% larger in volume. The fractional coordinates are left as DFT's.

### Thermal motion

An atom of mass m has U = Σ E·e·e*/(m·ω²), averaged over the mesh's wave vectors and summed over the branches, where E is a mode's energy with its zero-point part and e the atom's part of its eigenvector. These come from the learned potential's harmonic phonons, on a mesh of 8×8×4. A finite mesh misses a little of the longest waves' motion. At 300 K the distinct sites have the following, in Å², with B = 8π²U for the mean.

| Element and Wyckoff letter | x | y | z | Least U | Middle | Greatest | Mean U | B |
| --- | --- | --- | --- | --- | --- | --- | --- | --- |
| O a | 0.3261 | 0.6548 | 0.2279 | 0.0042 | 0.0048 | 0.0081 | 0.0057 | 0.45 |
| O a | 0.2027 | 0.5424 | 0.7899 | 0.0049 | 0.0050 | 0.0066 | 0.0055 | 0.43 |
| O a | 0.0769 | 0.4107 | 0.6619 | 0.0050 | 0.0056 | 0.0082 | 0.0063 | 0.50 |
| O a | 0.2002 | 0.5139 | 0.4253 | 0.0051 | 0.0056 | 0.0080 | 0.0062 | 0.49 |
| O a | 0.2829 | 0.2887 | 0.9608 | 0.0047 | 0.0049 | 0.0065 | 0.0054 | 0.42 |
| O a | 0.5951 | 0.5965 | 0.0241 | 0.0040 | 0.0045 | 0.0084 | 0.0056 | 0.45 |
| O a | 0.3068 | 0.6233 | 0.9307 | 0.0043 | 0.0048 | 0.0101 | 0.0064 | 0.50 |
| O a | 0.5599 | 0.5446 | 0.7370 | 0.0042 | 0.0051 | 0.0084 | 0.0059 | 0.47 |
| O a | 0.0603 | 0.7316 | 0.1181 | 0.0046 | 0.0054 | 0.0109 | 0.0070 | 0.55 |
| O a | 0.8423 | 0.4842 | 0.5412 | 0.0041 | 0.0048 | 0.0091 | 0.0060 | 0.48 |
| O a | 0.9385 | 0.6032 | 0.3299 | 0.0052 | 0.0057 | 0.0060 | 0.0056 | 0.45 |
| O a | 0.1806 | 0.1750 | 0.8292 | 0.0043 | 0.0045 | 0.0090 | 0.0059 | 0.47 |
| Cl a | 0.5657 | 0.5631 | 0.3875 | 0.0063 | 0.0098 | 0.0170 | 0.0110 | 0.87 |
| Sn a | 0.0521 | 0.3881 | 0.8980 | 0.0030 | 0.0036 | 0.0048 | 0.0038 | 0.30 |
| Sn a | 0.9064 | 0.5757 | 0.1648 | 0.0054 | 0.0074 | 0.0136 | 0.0088 | 0.70 |
| Sn a | 0.7112 | 0.7083 | 0.4444 | 0.0033 | 0.0039 | 0.0056 | 0.0043 | 0.34 |
| V a | 0.1526 | 0.1597 | 0.6861 | 0.0037 | 0.0039 | 0.0051 | 0.0042 | 0.33 |
| V a | 0.4330 | 0.4261 | 0.8563 | 0.0037 | 0.0042 | 0.0049 | 0.0043 | 0.34 |
| Sn a | 0.3251 | 0.6661 | 0.0706 | 0.0030 | 0.0034 | 0.0045 | 0.0036 | 0.29 |
| Sn a | 0.2317 | 0.5665 | 0.6107 | 0.0056 | 0.0079 | 0.0106 | 0.0080 | 0.63 |
| V a | 0.4054 | 0.4050 | 0.3045 | 0.0033 | 0.0044 | 0.0090 | 0.0056 | 0.44 |
| O a | 0.9891 | 0.9832 | 0.2231 | 0.0041 | 0.0048 | 0.0089 | 0.0060 | 0.47 |
| O a | 0.8603 | 0.8724 | 0.7984 | 0.0048 | 0.0049 | 0.0054 | 0.0051 | 0.40 |
| O a | 0.7499 | 0.7415 | 0.6465 | 0.0049 | 0.0053 | 0.0097 | 0.0066 | 0.52 |
| O a | 0.8610 | 0.8649 | 0.4314 | 0.0051 | 0.0056 | 0.0070 | 0.0059 | 0.47 |
| O a | 0.9416 | 0.6108 | 0.9689 | 0.0048 | 0.0049 | 0.0060 | 0.0052 | 0.41 |
| O a | 0.2528 | 0.9307 | 0.0288 | 0.0040 | 0.0048 | 0.0095 | 0.0061 | 0.48 |
| O a | 0.9472 | 0.9700 | 0.9403 | 0.0041 | 0.0047 | 0.0083 | 0.0057 | 0.45 |
| O a | 0.2150 | 0.8982 | 0.7373 | 0.0041 | 0.0047 | 0.0088 | 0.0059 | 0.46 |
| O a | 0.7284 | 0.0642 | 0.1308 | 0.0047 | 0.0054 | 0.0103 | 0.0068 | 0.54 |
| O a | 0.4818 | 0.8364 | 0.5369 | 0.0040 | 0.0048 | 0.0093 | 0.0060 | 0.48 |
| O a | 0.6012 | 0.9342 | 0.3312 | 0.0052 | 0.0057 | 0.0072 | 0.0061 | 0.48 |
| O a | 0.8354 | 0.5215 | 0.8308 | 0.0044 | 0.0049 | 0.0097 | 0.0063 | 0.50 |
| Cl a | 0.2353 | 0.9007 | 0.3865 | 0.0050 | 0.0103 | 0.0192 | 0.0115 | 0.91 |
| V a | 0.7199 | 0.7236 | 0.9038 | 0.0033 | 0.0039 | 0.0043 | 0.0038 | 0.30 |
| Sn a | 0.5773 | 0.9087 | 0.1578 | 0.0055 | 0.0074 | 0.0112 | 0.0080 | 0.63 |
| V a | 0.3817 | 0.0576 | 0.4392 | 0.0036 | 0.0042 | 0.0060 | 0.0046 | 0.36 |
| V a | 0.8229 | 0.4810 | 0.6963 | 0.0036 | 0.0041 | 0.0048 | 0.0042 | 0.33 |
| Sn a | 0.0883 | 0.7637 | 0.8644 | 0.0033 | 0.0035 | 0.0047 | 0.0039 | 0.31 |
| V a | 0.9896 | 0.9937 | 0.0696 | 0.0032 | 0.0037 | 0.0046 | 0.0038 | 0.30 |
| Sn a | 0.8967 | 0.8997 | 0.6162 | 0.0056 | 0.0076 | 0.0116 | 0.0083 | 0.65 |
| Sn a | 0.0911 | 0.7517 | 0.3229 | 0.0031 | 0.0041 | 0.0065 | 0.0046 | 0.36 |
| O a | 0.6551 | 0.3324 | 0.2259 | 0.0043 | 0.0048 | 0.0078 | 0.0057 | 0.45 |
| O a | 0.5446 | 0.2028 | 0.7924 | 0.0048 | 0.0050 | 0.0067 | 0.0055 | 0.44 |
| O a | 0.4098 | 0.0870 | 0.6553 | 0.0050 | 0.0052 | 0.0087 | 0.0063 | 0.50 |
| O a | 0.5166 | 0.1996 | 0.4202 | 0.0053 | 0.0057 | 0.0081 | 0.0064 | 0.50 |
| O a | 0.6170 | 0.9481 | 0.9675 | 0.0047 | 0.0057 | 0.0063 | 0.0055 | 0.44 |
| O a | 0.9302 | 0.2531 | 0.0294 | 0.0041 | 0.0048 | 0.0090 | 0.0059 | 0.47 |
| O a | 0.6268 | 0.2914 | 0.9325 | 0.0043 | 0.0051 | 0.0091 | 0.0061 | 0.48 |
| O a | 0.8879 | 0.2153 | 0.7490 | 0.0045 | 0.0064 | 0.0089 | 0.0066 | 0.52 |
| O a | 0.3938 | 0.3948 | 0.1415 | 0.0048 | 0.0049 | 0.0088 | 0.0062 | 0.49 |
| O a | 0.1629 | 0.1700 | 0.5463 | 0.0042 | 0.0064 | 0.0094 | 0.0067 | 0.53 |
| O a | 0.2568 | 0.2588 | 0.3335 | 0.0049 | 0.0055 | 0.0067 | 0.0057 | 0.45 |
| O a | 0.5207 | 0.8409 | 0.8361 | 0.0040 | 0.0045 | 0.0104 | 0.0063 | 0.50 |
| Cl a | 0.8993 | 0.2316 | 0.3900 | 0.0055 | 0.0100 | 0.0175 | 0.0110 | 0.87 |
| Sn a | 0.3916 | 0.0565 | 0.9034 | 0.0029 | 0.0035 | 0.0046 | 0.0037 | 0.29 |
| Sn a | 0.2319 | 0.2332 | 0.1740 | 0.0064 | 0.0079 | 0.0127 | 0.0090 | 0.71 |
| V a | 0.0549 | 0.3825 | 0.4409 | 0.0036 | 0.0043 | 0.0056 | 0.0045 | 0.36 |
| Sn a | 0.4841 | 0.8172 | 0.6958 | 0.0033 | 0.0034 | 0.0046 | 0.0038 | 0.30 |
| V a | 0.7640 | 0.1026 | 0.8570 | 0.0035 | 0.0042 | 0.0048 | 0.0042 | 0.33 |
| Sn a | 0.6647 | 0.3272 | 0.0686 | 0.0031 | 0.0035 | 0.0046 | 0.0037 | 0.29 |
| Sn a | 0.5668 | 0.2385 | 0.6146 | 0.0055 | 0.0080 | 0.0092 | 0.0076 | 0.60 |
| Sn a | 0.7485 | 0.0888 | 0.3138 | 0.0031 | 0.0041 | 0.0091 | 0.0054 | 0.43 |

| T (K) | Mean U of O | Mean U of Cl | Mean U of Sn | Mean U of V |
| --- | --- | --- | --- | --- |
| 0 | 0.0029 | 0.0031 | 0.0012 | 0.0014 |
| 100 | 0.0034 | 0.0046 | 0.0022 | 0.0020 |
| 200 | 0.0046 | 0.0078 | 0.0039 | 0.0031 |
| 300 | 0.0060 | 0.0112 | 0.0058 | 0.0044 |
| 400 | 0.0076 | 0.0147 | 0.0076 | 0.0057 |
| 600 | 0.0109 | 0.0218 | 0.0114 | 0.0083 |
| 900 | 0.0160 | 0.0326 | 0.0170 | 0.0124 |

### The strongest X-ray line, worked through

For 1 1 4, d = 3.2754 Å, so 2θ = 27.20° and sin θ/λ = 0.1527 per Å. Each element's sum is over its atoms in the calculated cell of 63, and holds their phases and thermal factors.

| Element | f (electrons) | Sum, real part | Imaginary part |
| --- | --- | --- | --- |
| O | 6.43 | −1.342 | 0.460 |
| Cl | 13.51 | −1.183 | −2.682 |
| Sn | 43.14 | 5.702 | 11.366 |
| V | 18.57 | 3.734 | 6.195 |

Adding f times each sum gives |F| = 641.7 electrons. The line's strength is |F|² times the number of equivalent reflections, 2, times the Lorentz and polarisation factor (1 + cos²2θ)/(sin²θ·cos θ) = 33.3. Neutrons have the same form without the factor 1 + cos²2θ.

### Lines

From 2θ = 3.1° to 70°, 280 distinct reflections reach 1% of the strongest for X-rays or for neutrons. These are the 150 strongest. Reflections that overlap are listed apart.

| h k l | d (Å) | 2θ (°) | Equivalents | X-ray F (electrons) | X-ray strength (strongest = 100) | Neutron F (fm) | Neutron strength (strongest = 100) |
| --- | --- | --- | --- | --- | --- | --- | --- |
| 0 0 1 | 12.3791 | 7.14 | 2 | 59.9 | 13.4 | 12.1 | 8.5 |
| 0 1 0 | 7.6832 | 11.51 | 2 | 54.5 | 4.2 | 13.7 | 4.2 |
| 1 0 1 | 7.1903 | 12.30 | 2 | 69.3 | 6.0 | 17.5 | 6.0 |
| 1 1 1 | 7.0017 | 12.63 | 2 | 80.1 | 7.6 | 28.0 | 14.6 |
| 1 1 0 | 6.7070 | 13.19 | 2 | 136.8 | 20.3 | 13.3 | 3.0 |
| 0 0 2 | 6.1895 | 14.30 | 2 | 30.5 | 0.9 | 28.3 | 11.6 |
| 1 1 2 | 5.6239 | 15.74 | 2 | 77.5 | 4.5 | 14.2 | 2.4 |
| 1 0 2 | 5.3648 | 16.51 | 2 | 83.0 | 4.7 | 19.1 | 4.0 |
| 1 1 −1 | 5.1908 | 17.07 | 2 | 20.3 | 0.3 | 32.3 | 10.7 |
| 1 1 3 | 4.2300 | 20.98 | 2 | 24.5 | 0.3 | 34.6 | 8.2 |
| 0 0 3 | 4.1264 | 21.52 | 2 | 38.6 | 0.6 | 26.4 | 4.5 |
| 1 2 2 | 4.0042 | 22.18 | 2 | 93.4 | 3.3 | 19.7 | 2.4 |
| 0 1 3 | 3.9803 | 22.32 | 2 | 93.4 | 3.2 | 20.0 | 2.4 |
| 2 0 1 | 3.8884 | 22.85 | 2 | 98.2 | 3.4 | 18.9 | 2.1 |
| 2 2 1 | 3.5639 | 24.96 | 2 | 307.0 | 27.4 | 23.5 | 2.7 |
| 2 2 0 | 3.3535 | 26.56 | 2 | 452.7 | 52.4 | 27.9 | 3.4 |
| 1 1 4 | 3.2754 | 27.20 | 2 | 641.7 | 100.0 | 47.8 | 9.5 |
| 2 2 3 | 3.2025 | 27.84 | 2 | 414.7 | 39.8 | 55.2 | 12.1 |
| 0 0 4 | 3.0948 | 28.83 | 2 | 365.5 | 28.7 | 51.5 | 9.9 |
| 1 1 −3 | 3.0710 | 29.05 | 2 | 406.3 | 34.8 | 44.2 | 7.1 |
| −1 2 1 | 3.0085 | 29.67 | 2 | 162.3 | 5.3 | 44.8 | 7.1 |
| 2 −1 1 | 3.0060 | 29.70 | 2 | 158.2 | 5.0 | 45.5 | 7.3 |
| 2 2 −1 | 2.9859 | 29.90 | 2 | 416.3 | 34.4 | 80.7 | 22.6 |
| 1 −2 1 | 2.9004 | 30.80 | 2 | 269.9 | 13.6 | 78.0 | 19.9 |
| −2 1 1 | 2.8989 | 30.82 | 2 | 271.4 | 13.7 | 79.1 | 20.5 |
| −1 2 2 | 2.8187 | 31.72 | 2 | 147.6 | 3.8 | 14.5 | 0.7 |
| 2 −1 2 | 2.8163 | 31.75 | 2 | 134.1 | 3.1 | 13.4 | 0.6 |
| 2 2 4 | 2.8120 | 31.80 | 2 | 54.8 | 0.5 | 33.9 | 3.5 |
| 1 −2 2 | 2.6478 | 33.83 | 2 | 626.0 | 59.6 | 42.2 | 4.9 |
| −2 1 2 | 2.6469 | 33.84 | 2 | 621.5 | 58.7 | 41.8 | 4.8 |
| 0 3 1 | 2.6132 | 34.29 | 2 | 289.9 | 12.4 | 94.3 | 23.9 |
| 3 0 1 | 2.6089 | 34.35 | 2 | 294.3 | 12.7 | 95.1 | 24.2 |
| 2 2 −2 | 2.5954 | 34.53 | 2 | 165.2 | 4.0 | 45.8 | 5.6 |
| 0 3 0 | 2.5611 | 35.01 | 2 | 16.1 | 0.0 | 96.5 | 24.1 |
| 3 0 0 | 2.5573 | 35.06 | 2 | 16.1 | 0.0 | 96.2 | 23.9 |
| 0 3 2 | 2.5527 | 35.13 | 2 | 550.1 | 42.4 | 14.1 | 0.5 |
| 3 0 2 | 2.5484 | 35.19 | 2 | 550.8 | 42.4 | 14.0 | 0.5 |
| −1 2 3 | 2.5458 | 35.23 | 2 | 28.1 | 0.1 | 96.1 | 23.6 |
| 2 −1 3 | 2.5438 | 35.25 | 2 | 32.8 | 0.1 | 97.5 | 24.3 |
| 1 1 −4 | 2.4994 | 35.90 | 2 | 295.2 | 11.6 | 42.1 | 4.4 |
| 0 0 5 | 2.4758 | 36.25 | 2 | 132.2 | 2.3 | 53.3 | 6.9 |
| 2 2 5 | 2.4362 | 36.86 | 2 | 137.2 | 2.4 | 42.1 | 4.2 |
| 0 3 −1 | 2.4145 | 37.21 | 2 | 158.8 | 3.1 | 80.9 | 15.1 |
| 3 0 −1 | 2.4115 | 37.26 | 2 | 166.5 | 3.4 | 81.7 | 15.4 |
| 0 3 3 | 2.4005 | 37.43 | 2 | 43.8 | 0.2 | 103.0 | 24.3 |
| 3 0 3 | 2.3968 | 37.49 | 2 | 40.3 | 0.2 | 102.5 | 23.9 |
| 3 3 2 | 2.3835 | 37.71 | 2 | 196.4 | 4.6 | 45.7 | 4.7 |
| 1 −2 3 | 2.3605 | 38.09 | 2 | 108.5 | 1.4 | 75.6 | 12.7 |
| −2 1 3 | 2.3601 | 38.10 | 2 | 107.9 | 1.4 | 77.3 | 13.2 |
| 3 3 1 | 2.3471 | 38.32 | 2 | 173.5 | 3.5 | 70.9 | 11.0 |
| 3 3 3 | 2.3339 | 38.54 | 2 | 122.2 | 1.7 | 169.8 | 62.5 |
| 2 2 −3 | 2.2485 | 40.07 | 2 | 43.8 | 0.2 | 159.8 | 51.6 |
| 3 3 0 | 2.2357 | 40.31 | 2 | 358.8 | 13.3 | 89.7 | 16.1 |
| 0 3 −2 | 2.2159 | 40.68 | 2 | 185.3 | 3.5 | 65.4 | 8.4 |
| 3 0 −2 | 2.2137 | 40.73 | 2 | 192.4 | 3.7 | 63.3 | 7.9 |
| 3 3 4 | 2.2130 | 40.74 | 2 | 409.9 | 17.0 | 78.9 | 12.2 |
| 0 3 4 | 2.1997 | 41.00 | 2 | 68.4 | 0.5 | 57.9 | 6.5 |
| 1 1 6 | 2.1979 | 41.03 | 2 | 355.8 | 12.6 | 217.9 | 92.0 |
| 3 0 4 | 2.1967 | 41.06 | 2 | 68.2 | 0.5 | 57.3 | 6.4 |
| 1 4 1 | 2.0996 | 43.05 | 2 | 297.3 | 7.9 | 75.5 | 10.1 |
| 1 1 −5 | 2.0981 | 43.08 | 2 | 203.3 | 3.7 | 22.0 | 0.9 |
| 4 1 1 | 2.0959 | 43.13 | 2 | 285.8 | 7.3 | 72.8 | 9.4 |
| 1 −2 4 | 2.0882 | 43.29 | 2 | 74.6 | 0.5 | 56.4 | 5.6 |
| −2 1 4 | 2.0880 | 43.30 | 2 | 76.1 | 0.5 | 56.2 | 5.6 |
| 3 3 5 | 2.0505 | 44.13 | 2 | 259.5 | 5.7 | 91.6 | 14.3 |
| 1 4 0 | 2.0360 | 44.46 | 2 | 54.8 | 0.2 | 65.3 | 7.2 |
| 4 1 0 | 2.0328 | 44.53 | 2 | 60.5 | 0.3 | 67.1 | 7.6 |
| −1 2 5 | 1.9987 | 45.34 | 2 | 298.9 | 7.1 | 102.3 | 17.0 |
| 2 −1 5 | 1.9975 | 45.37 | 2 | 295.2 | 6.9 | 99.5 | 16.1 |
| 0 3 5 | 1.9887 | 45.58 | 2 | 360.3 | 10.2 | 129.4 | 27.0 |
| 3 0 5 | 1.9863 | 45.64 | 2 | 361.5 | 10.2 | 131.2 | 27.7 |
| 2 2 −4 | 1.9604 | 46.27 | 2 | 313.1 | 7.4 | 94.8 | 14.1 |
| 1 4 −1 | 1.9293 | 47.06 | 2 | 398.9 | 11.6 | 110.4 | 18.6 |
| 4 1 −1 | 1.9267 | 47.13 | 2 | 397.1 | 11.5 | 109.6 | 18.3 |
| 2 2 7 | 1.8516 | 49.17 | 2 | 91.2 | 0.5 | 62.3 | 5.5 |
| 1 −2 5 | 1.8498 | 49.22 | 2 | 194.8 | 2.5 | 98.3 | 13.7 |
| −2 1 5 | 1.8497 | 49.22 | 2 | 202.2 | 2.7 | 99.7 | 14.1 |
| 0 3 6 | 1.7901 | 50.98 | 2 | 261.8 | 4.2 | 13.8 | 0.3 |
| 3 0 6 | 1.7883 | 51.03 | 2 | 254.4 | 3.9 | 16.4 | 0.4 |
| 4 4 3 | 1.7842 | 51.15 | 2 | 289.9 | 5.1 | 10.2 | 0.1 |
| 4 4 2 | 1.7820 | 51.22 | 2 | 187.5 | 2.1 | 75.2 | 7.5 |
| −1 2 6 | 1.7736 | 51.48 | 2 | 380.2 | 8.6 | 64.2 | 5.4 |
| 2 −1 6 | 1.7726 | 51.51 | 2 | 388.9 | 9.0 | 66.6 | 5.8 |
| 0 0 7 | 1.7684 | 51.64 | 2 | 287.1 | 4.9 | 18.3 | 0.4 |
| 4 4 4 | 1.7504 | 52.22 | 2 | 243.3 | 3.4 | 70.7 | 6.4 |
| 4 4 1 | 1.7440 | 52.42 | 2 | 232.1 | 3.1 | 39.3 | 2.0 |
| 3 3 −3 | 1.7303 | 52.87 | 2 | 310.9 | 5.4 | 45.0 | 2.5 |
| 2 2 −5 | 1.7261 | 53.01 | 2 | 227.9 | 2.9 | 83.7 | 8.8 |
| 3 3 7 | 1.7042 | 53.74 | 2 | 443.8 | 10.6 | 53.0 | 3.4 |
| 2 5 3 | 1.7016 | 53.83 | 2 | 267.3 | 3.8 | 73.0 | 6.5 |
| 5 2 3 | 1.6987 | 53.93 | 2 | 269.5 | 3.9 | 74.8 | 6.8 |
| 1 4 6 | 1.6886 | 54.28 | 2 | 449.5 | 10.7 | 143.8 | 24.9 |
| 4 1 6 | 1.6864 | 54.36 | 2 | 455.5 | 10.9 | 143.7 | 24.8 |
| 4 4 5 | 1.6863 | 54.36 | 2 | 59.6 | 0.2 | 62.2 | 4.7 |
| 2 5 1 | 1.6862 | 54.37 | 2 | 336.3 | 5.9 | 79.0 | 7.5 |
| 5 2 1 | 1.6836 | 54.46 | 2 | 333.9 | 5.8 | 76.1 | 6.9 |
| 1 4 −3 | 1.6605 | 55.28 | 2 | 273.2 | 3.8 | 52.0 | 3.2 |
| 4 1 −3 | 1.6589 | 55.33 | 2 | 268.8 | 3.7 | 52.8 | 3.3 |
| −2 1 6 | 1.6480 | 55.73 | 2 | 351.9 | 6.2 | 116.6 | 15.7 |
| 1 −2 6 | 1.6479 | 55.74 | 2 | 350.1 | 6.1 | 115.9 | 15.5 |
| 2 2 8 | 1.6377 | 56.11 | 2 | 283.8 | 3.9 | 35.4 | 1.4 |
| 1 1 8 | 1.6373 | 56.13 | 2 | 297.7 | 4.3 | 20.0 | 0.5 |
| 2 5 0 | 1.6342 | 56.25 | 2 | 416.9 | 8.5 | 165.4 | 31.1 |
| 5 2 0 | 1.6319 | 56.33 | 2 | 420.7 | 8.6 | 166.9 | 31.6 |
| 0 3 −5 | 1.6257 | 56.56 | 2 | 411.5 | 8.1 | 106.0 | 12.7 |
| 3 0 −5 | 1.6251 | 56.59 | 2 | 407.6 | 8.0 | 105.3 | 12.5 |
| 0 3 7 | 1.6130 | 57.05 | 2 | 219.1 | 2.3 | 57.0 | 3.6 |
| 3 0 7 | 1.6116 | 57.11 | 2 | 214.2 | 2.2 | 54.6 | 3.3 |
| 4 4 6 | 1.6012 | 57.51 | 2 | 113.5 | 0.6 | 55.0 | 3.3 |
| 2 5 5 | 1.5987 | 57.61 | 2 | 458.6 | 9.7 | 86.0 | 8.1 |
| 5 2 5 | 1.5962 | 57.71 | 2 | 452.4 | 9.4 | 84.6 | 7.8 |
| 4 4 −1 | 1.5898 | 57.96 | 2 | 226.9 | 2.3 | 63.7 | 4.4 |
| 1 1 −7 | 1.5802 | 58.35 | 2 | 300.8 | 4.1 | 54.6 | 3.2 |
| 3 3 −4 | 1.5718 | 58.69 | 2 | 195.6 | 1.7 | 95.7 | 9.8 |
| 2 5 −1 | 1.5613 | 59.13 | 2 | 209.4 | 1.9 | 106.1 | 11.9 |
| 3 −3 0 | 1.5604 | 59.16 | 2 | 756.2 | 24.8 | 308.3 | 100.0 |
| 5 2 −1 | 1.5593 | 59.21 | 2 | 214.1 | 2.0 | 106.4 | 11.9 |
| 3 3 8 | 1.5483 | 59.67 | 2 | 274.0 | 3.2 | 116.6 | 14.1 |
| 2 2 −6 | 1.5355 | 60.22 | 2 | 129.8 | 0.7 | 60.8 | 3.8 |
| 1 4 −4 | 1.5263 | 60.62 | 2 | 278.2 | 3.2 | 36.6 | 1.4 |
| 4 1 −4 | 1.5251 | 60.67 | 2 | 278.1 | 3.2 | 36.2 | 1.3 |
| 2 5 6 | 1.5183 | 60.97 | 2 | 89.7 | 0.3 | 77.0 | 6.0 |
| 5 2 6 | 1.5162 | 61.07 | 2 | 85.2 | 0.3 | 76.9 | 5.9 |
| 4 4 7 | 1.5051 | 61.57 | 2 | 123.0 | 0.6 | 56.7 | 3.2 |
| 4 4 −2 | 1.4930 | 62.12 | 2 | 425.8 | 7.1 | 99.4 | 9.7 |
| −2 1 7 | 1.4789 | 62.78 | 2 | 306.5 | 3.6 | 113.2 | 12.3 |
| 1 −2 7 | 1.4788 | 62.78 | 2 | 301.9 | 3.5 | 112.9 | 12.3 |
| 2 5 −2 | 1.4759 | 62.92 | 2 | 287.8 | 3.1 | 94.3 | 8.5 |
| 5 2 −2 | 1.4743 | 63.00 | 2 | 284.9 | 3.1 | 94.6 | 8.6 |
| 1 1 9 | 1.4501 | 64.18 | 2 | 292.7 | 3.1 | 54.3 | 2.8 |
| −1 2 8 | 1.4253 | 65.43 | 2 | 166.1 | 1.0 | 59.0 | 3.2 |
| 2 −1 8 | 1.4248 | 65.46 | 2 | 164.1 | 0.9 | 58.9 | 3.1 |
| 3 6 3 | 1.4170 | 65.86 | 2 | 40.8 | 0.1 | 69.5 | 4.3 |
| 1 −5 0 | 1.4156 | 65.93 | 2 | 323.7 | 3.6 | 31.5 | 0.9 |
| 6 3 3 | 1.4150 | 65.97 | 2 | 37.6 | 0.0 | 68.6 | 4.2 |
| 5 −1 0 | 1.4139 | 66.02 | 2 | 314.3 | 3.4 | 23.6 | 0.5 |
| 3 6 2 | 1.4100 | 66.23 | 2 | 321.0 | 3.5 | 107.4 | 10.3 |
| −2 4 4 | 1.4093 | 66.26 | 2 | 447.6 | 6.8 | 45.7 | 1.9 |
| 4 −2 4 | 1.4082 | 66.33 | 2 | 460.3 | 7.2 | 49.3 | 2.2 |
| 6 3 2 | 1.4080 | 66.34 | 2 | 320.2 | 3.5 | 107.5 | 10.3 |
| 4 4 8 | 1.4060 | 66.44 | 2 | 176.0 | 1.0 | 61.3 | 3.3 |
| 1 1 −8 | 1.4048 | 66.51 | 2 | 184.4 | 1.1 | 77.0 | 5.3 |
| 5 5 1 | 1.3861 | 67.52 | 2 | 77.3 | 0.2 | 62.8 | 3.4 |
| 3 6 1 | 1.3854 | 67.56 | 2 | 39.7 | 0.1 | 74.2 | 4.8 |
| 1 −5 1 | 1.3837 | 67.65 | 2 | 289.4 | 2.7 | 74.8 | 4.8 |
| 6 3 1 | 1.3835 | 67.67 | 2 | 33.6 | 0.0 | 75.7 | 5.0 |
| −5 1 1 | 1.3822 | 67.74 | 2 | 287.8 | 2.7 | 74.4 | 4.8 |
| 2 2 −7 | 1.3792 | 67.90 | 2 | 297.2 | 2.8 | 66.3 | 3.8 |
| 3 6 5 | 1.3773 | 68.01 | 2 | 256.2 | 2.1 | 94.9 | 7.7 |
| 6 3 5 | 1.3753 | 68.12 | 2 | 262.7 | 2.2 | 97.5 | 8.2 |

## Limits

Texture, absorption, anomalous scattering and diffuse scattering are left out. Each ordering is periodic, so lines that come only from its order would be weaker, broader or absent in a disordered sample. The neutron pattern is the nuclei's alone, with no magnetic lines. As relaxed in the potential, ordering F1-1 has only the symmetry P1 within the tolerance used, so tensors' entries that DFT's Cm forbids, and small differences between its equal sites, shouldn't be trusted. No separate long-range electric term is added to the phonons, so the splitting of longitudinal from transverse optical modes is missing at Γ and rough near it. The thermal strain of ordering F1-1 has less symmetry than DFT's Cm, and is averaged over that group. The part left out reaches 0.87% in one direction, against 1.17% for the whole strain, and would split some lines if it were real.


DFT did not finish relaxing ordering F1-1, so its peaks' angles, and their shifts in the learned potential's cell, are for a cell
  that isn't at DFT's minimum.

The warm cell and its lines' angles use the first run's expansion, which a later run with smaller strains replaced.